# The electronic structure of Zn4Cu5Si2, state by state (part 1 of 2)

Zn4Cu5Si2 is treated as an alloy, with no charges. A search with a learned interatomic potential found its low states, of which a few were chosen to stand for the rest. The states were relaxed in DFT (VASP 6.6.1, r²SCAN+rVV10, PAW, a cutoff of 600 eV, no spin-orbit coupling and no U), keeping their symmetry. They were picked by the potential's energies, as the lowest states of the close polymorphs and of some unlike ones, with samples of the orderings, so some low states are left out. The relaxations used a coarser k-mesh than the final energies and bands. A structure is given by its space group, its conventional cell in Å and degrees, and one atom of each site, with its Wyckoff position and fractional coordinates. Wave vectors and meshes refer to the primitive cell that was calculated, which isn't always the one printed. An atom's neighbours are those within 1.2 times the distance of its nearest, with each distance scaled by the two atoms' covalent radii, and any within the sum of those radii.

F1-1, one ordering of polymorph F1, has 22 atoms in the cell that was calculated.
Its relaxation, from the learned potential's structure, with the volume in Å³/atom, the pressure in GPa, the largest force in eV/Å and the energy in meV/atom above the last step's:
12.949 -2.83 0.109 +3.52
12.680 -0.03 0.038 +0.10
12.665 -0.02 0.012 0.00
Relaxed:
P2/m; a 5.837, b 5.585, c 8.546, α 90.0, β 90.0, γ 90.0
Zn 2n 0.180 0.500 0.378
Zn 2m 0.791 0.000 0.354
Zn 2n 0.723 0.500 0.009
Zn 2m 0.276 0.000 0.992
Si 2n 0.244 0.500 0.673
Si 2m 0.773 0.000 0.655
Cu 4o 0.520 0.252 0.800
Cu 2l 0.500 0.746 0.500
Cu 4o 0.013 0.748 0.160
Zn has 8 to 12 neighbours at 2.51–2.79 Å (uncounted ones from 2.81); Cu has 12 or 13 neighbours at 2.39–3.13 Å (uncounted ones from 3.13); Si has 8 or 9 neighbours at 2.39–2.73 Å (uncounted ones from 2.81).

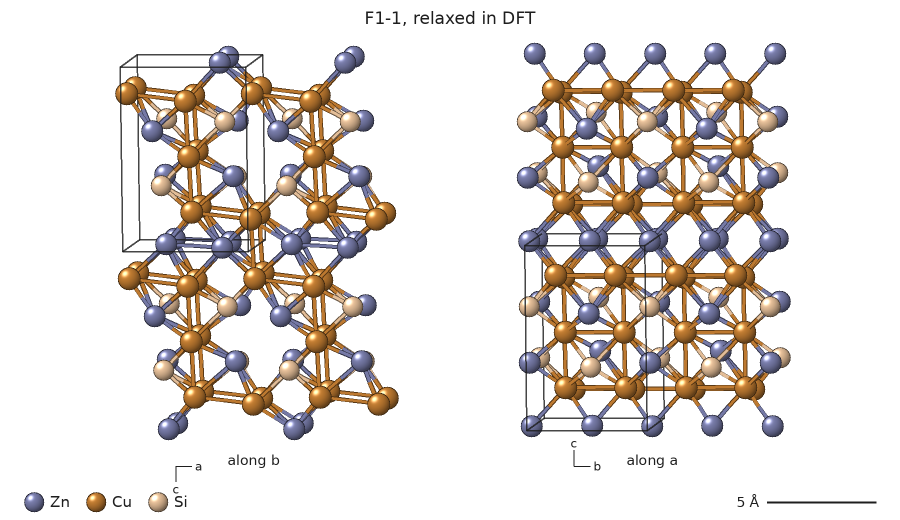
F1-1, relaxed in DFT, seen along b (left) and along a (right), with its conventional cell outlined.

Volume 12.66 Å³/atom. Energy 0.0 meV/atom above DFT's lowest, where the learned potential had 0.0 above its own lowest of these.
On the final k-mesh, 6×6×4, the largest force is 0.070 eV/Å.
It is a metal, with 0.166 states per eV and atom at the Fermi level, whose weight in the atoms' spheres is 35% Cu d, 16% Cu p, 14% Zn p, 14% Si p and 7% Zn d.
The relaxation and the bands in r²SCAN+rVV10 took 2361 s on 16 CPU cores (AMD EPYC).
The bands nearest the Fermi level, in eV from it:
Γ: -2.69 -2.41 -2.25 -1.79 -1.76 -0.44 -0.27 -0.16 0.87 0.92 1.19 1.20 2.04 2.05 2.38 2.45
Z: -2.03 -1.99 -1.78 -1.63 -1.23 -1.15 -0.68 -0.58 0.62 0.68 2.05 2.17 2.78 3.05 3.28 3.39
D: -2.56 -2.51 -1.13 -1.01 -0.75 -0.71 -0.12 0.12 1.04 1.14 1.45 1.52 1.65 1.95 3.60 3.67
B: -2.64 -2.27 -1.88 -1.85 -1.83 -1.75 -0.48 0.33 0.70 0.71 0.95 1.01 1.87 1.95 2.05 2.27
A: -2.30 -2.14 -1.30 -1.26 -0.86 -0.84 -0.40 0.05 0.46 0.81 1.36 1.43 2.19 2.28 3.00 3.36
E: -2.18 -2.12 -0.52 -0.29 0.32 0.61 1.34 1.37 1.47 1.58 1.98 2.01 2.02 2.22 2.77 2.81
C_2: -0.61 -0.33 -0.14 0.11 0.11 0.16 0.18 0.34 0.98 1.13 1.47 1.78 1.92 1.92 2.57 2.65
Y_2: -2.11 -1.95 -1.90 -1.58 -1.21 -1.18 -0.49 -0.43 -0.27 0.16 1.48 1.73 2.15 2.95 3.28 3.49
0.1 of the way from Γ to Z: -2.68 -2.35 -2.18 -1.78 -1.75 -0.49 -0.35 -0.14 0.78 0.85 1.25 1.31 2.07 2.15 2.39 2.46
0.2 of the way from Γ to Z: -2.66 -2.18 -1.99 -1.75 -1.73 -0.63 -0.53 -0.13 0.56 0.77 1.43 1.57 2.03 2.37 2.42 2.47
0.3 of the way from Γ to Z: -2.55 -1.93 -1.71 -1.71 -1.69 -0.83 -0.75 -0.20 0.28 0.83 1.68 1.84 1.91 2.28 2.46 2.47
0.4 of the way from Γ to Z: -2.40 -1.67 -1.64 -1.64 -1.38 -1.04 -0.98 -0.35 -0.03 1.07 1.60 1.85 2.23 2.36 2.52 2.56
0.5 of the way from Γ to Z: -2.18 -1.64 -1.58 -1.42 -1.21 -1.15 -1.05 -0.53 -0.34 1.38 1.44 1.83 2.58 2.60 2.67 2.75
0.6 of the way from Γ to Z: -1.91 -1.64 -1.54 -1.52 -1.38 -0.94 -0.76 -0.67 -0.63 1.26 1.85 1.85 2.69 2.80 2.93 3.06
0.7 of the way from Γ to Z: -1.73 -1.67 -1.65 -1.62 -1.37 -0.94 -0.80 -0.65 -0.47 1.25 1.99 2.31 2.42 2.81 2.99 3.33
0.8 of the way from Γ to Z: -1.87 -1.83 -1.76 -1.42 -1.29 -1.18 -0.78 -0.56 -0.20 1.40 1.81 2.24 2.65 2.97 3.19 3.22
0.9 of the way from Γ to Z: -1.99 -1.90 -1.89 -1.48 -1.26 -1.18 -0.72 -0.55 0.17 1.21 1.72 2.50 2.55 3.13 3.26 3.48
0.1 of the way from Z to D: -1.98 -1.98 -1.75 -1.60 -1.32 -1.25 -0.58 -0.47 0.64 0.70 2.01 2.12 2.78 3.01 3.28 3.37
0.2 of the way from Z to D: -1.95 -1.91 -1.67 -1.53 -1.49 -1.44 -0.41 -0.27 0.71 0.76 1.91 2.01 2.73 2.87 3.34 3.40
0.3 of the way from Z to D: -1.96 -1.90 -1.63 -1.56 -1.51 -1.43 -0.24 -0.08 0.82 0.87 1.77 1.86 2.62 2.71 3.16 3.30
0.4 of the way from Z to D: -2.08 -2.02 -1.60 -1.53 -1.39 -1.32 -0.12 0.06 0.96 1.03 1.61 1.73 2.50 2.58 2.85 3.03
0.5 of the way from Z to D: -2.24 -2.17 -1.51 -1.43 -1.25 -1.19 -0.04 0.15 1.09 1.20 1.48 1.62 2.43 2.51 2.58 2.76
0.6 of the way from Z to D: -2.38 -2.31 -1.41 -1.31 -1.11 -1.06 -0.01 0.19 1.16 1.24 1.44 1.55 2.26 2.48 2.56 2.58
0.7 of the way from Z to D: -2.47 -2.41 -1.30 -1.20 -0.97 -0.94 -0.03 0.19 1.16 1.17 1.49 1.50 2.04 2.28 2.75 2.75
0.8 of the way from Z to D: -2.52 -2.47 -1.21 -1.10 -0.84 -0.84 -0.06 0.17 1.10 1.15 1.46 1.50 1.85 2.11 3.02 3.03
0.9 of the way from Z to D: -2.55 -2.50 -1.15 -1.03 -0.78 -0.75 -0.10 0.14 1.05 1.14 1.44 1.51 1.71 1.99 3.36 3.36
0.1 of the way from D to B: -2.57 -2.50 -1.36 -1.06 -0.74 -0.43 -0.42 0.37 0.88 0.90 1.25 1.71 2.00 2.12 3.44 3.48
0.2 of the way from D to B: -2.59 -2.47 -1.63 -1.34 -0.86 -0.45 -0.15 0.36 0.62 0.78 1.25 1.90 2.13 2.67 3.05 3.44
0.3 of the way from D to B: -2.60 -2.44 -1.88 -1.61 -1.28 -0.34 -0.15 0.36 0.63 0.87 1.18 2.07 2.28 2.39 3.04 3.50
0.4 of the way from D to B: -2.53 -2.41 -2.10 -1.86 -1.65 -0.78 0.10 0.55 0.69 1.01 1.14 1.97 2.11 2.45 2.53 3.00
0.5 of the way from D to B: -2.43 -2.39 -2.25 -2.05 -1.95 -1.18 0.26 0.48 0.97 1.03 1.25 1.66 2.05 2.09 2.50 2.62
0.6 of the way from D to B: -2.35 -2.26 -2.25 -2.15 -2.13 -1.50 0.23 0.43 0.90 1.27 1.31 1.55 1.82 2.01 2.05 2.64
0.7 of the way from D to B: -2.38 -2.17 -2.15 -2.13 -2.10 -1.70 0.04 0.38 0.83 1.14 1.23 1.64 1.64 1.96 2.09 2.51
0.8 of the way from D to B: -2.49 -2.20 -2.02 -2.00 -1.97 -1.76 -0.20 0.35 0.77 0.91 1.09 1.31 1.79 2.08 2.15 2.38
0.9 of the way from D to B: -2.59 -2.25 -1.92 -1.89 -1.88 -1.76 -0.40 0.34 0.72 0.76 0.99 1.09 1.91 1.93 2.09 2.29
0.1 of the way from B to Γ: -2.62 -2.27 -2.00 -1.97 -1.67 -1.66 -0.48 0.34 0.68 0.73 0.96 1.02 1.86 1.87 2.07 2.38
0.2 of the way from B to Γ: -2.59 -2.28 -2.15 -2.10 -1.51 -1.50 -0.50 0.38 0.64 0.80 1.00 1.04 1.75 1.87 2.12 2.51
0.3 of the way from B to Γ: -2.57 -2.33 -2.24 -2.24 -1.36 -1.32 -0.53 0.34 0.66 0.91 1.06 1.07 1.71 1.88 2.13 2.28
0.4 of the way from B to Γ: -2.54 -2.41 -2.37 -2.25 -1.20 -1.13 -0.60 0.20 0.77 1.04 1.10 1.13 1.74 1.90 1.97 2.07
0.5 of the way from B to Γ: -2.50 -2.47 -2.44 -2.25 -1.04 -0.95 -0.71 0.06 0.93 1.13 1.13 1.26 1.74 1.77 1.93 1.96
0.6 of the way from B to Γ: -2.61 -2.44 -2.38 -2.25 -0.93 -0.82 -0.77 -0.04 1.07 1.15 1.19 1.39 1.51 1.75 1.96 2.04
0.7 of the way from B to Γ: -2.67 -2.43 -2.27 -2.25 -1.10 -0.70 -0.59 -0.11 1.09 1.15 1.19 1.31 1.55 1.88 1.99 2.12
0.8 of the way from B to Γ: -2.69 -2.42 -2.25 -2.13 -1.33 -0.57 -0.43 -0.14 1.00 1.09 1.19 1.20 1.79 2.02 2.04 2.22
0.9 of the way from B to Γ: -2.69 -2.42 -2.25 -1.97 -1.56 -0.47 -0.32 -0.16 0.91 0.97 1.19 1.20 2.02 2.04 2.12 2.47
0.1 of the way from Γ to A: -2.63 -2.41 -2.24 -1.95 -1.56 -0.52 -0.37 -0.15 0.85 0.88 1.25 1.26 1.93 2.12 2.23 2.50
0.2 of the way from Γ to A: -2.50 -2.40 -2.23 -2.06 -1.30 -0.75 -0.61 -0.05 0.80 0.81 1.29 1.41 1.61 2.20 2.31 2.57
0.3 of the way from Γ to A: -2.39 -2.32 -2.20 -2.06 -1.11 -0.96 -0.92 0.09 0.71 0.79 1.08 1.62 1.63 2.06 2.56 2.79
0.4 of the way from Γ to A: -2.36 -2.17 -2.15 -1.90 -1.40 -1.23 -0.71 0.25 0.60 0.80 1.08 1.58 1.87 2.14 2.79 2.87
0.5 of the way from Γ to A: -2.32 -2.18 -2.07 -1.71 -1.61 -1.50 -0.51 0.47 0.48 0.92 1.30 1.46 2.08 2.28 2.61 2.88
0.6 of the way from Γ to A: -2.25 -2.15 -1.98 -1.97 -1.67 -1.26 -0.44 0.33 0.77 1.20 1.33 1.65 2.05 2.15 2.59 3.01
0.7 of the way from Γ to A: -2.28 -2.01 -2.01 -1.88 -1.57 -0.87 -0.46 0.16 0.81 1.36 1.48 1.71 2.10 2.14 2.62 2.97
0.8 of the way from Γ to A: -2.27 -2.09 -1.75 -1.60 -1.31 -0.61 -0.39 -0.04 0.57 1.28 1.45 1.75 2.12 2.54 2.65 2.70
0.9 of the way from Γ to A: -2.29 -2.13 -1.47 -1.36 -1.03 -0.73 -0.26 -0.01 0.34 1.06 1.35 1.57 2.14 2.41 2.86 3.01
0.1 of the way from A to E: -2.21 -2.08 -1.32 -1.24 -0.91 -0.88 -0.55 0.17 0.46 0.83 1.40 1.51 2.27 2.34 3.01 3.28
0.2 of the way from A to E: -2.00 -1.92 -1.37 -1.20 -1.01 -0.98 -0.82 0.34 0.47 0.89 1.54 1.73 2.47 2.50 3.04 3.10
0.3 of the way from A to E: -1.75 -1.68 -1.44 -1.30 -1.16 -1.09 -0.90 0.47 0.52 0.96 1.81 2.04 2.62 2.64 2.98 3.07
0.4 of the way from A to E: -1.57 -1.55 -1.44 -1.34 -1.32 -1.30 -0.66 0.59 0.59 1.04 2.17 2.38 2.44 2.64 3.10 3.25
0.5 of the way from A to E: -1.72 -1.61 -1.42 -1.25 -1.23 -0.94 -0.31 0.71 0.72 1.13 2.11 2.47 2.55 2.76 3.10 3.40
0.6 of the way from A to E: -1.82 -1.81 -1.22 -1.01 -0.88 -0.55 0.11 0.86 0.88 1.24 1.84 2.29 2.71 2.84 3.10 3.34
0.7 of the way from A to E: -2.00 -1.91 -0.95 -0.76 -0.47 -0.17 0.57 1.03 1.08 1.36 1.64 2.12 2.56 2.62 3.03 3.34
0.8 of the way from A to E: -2.15 -2.00 -0.74 -0.50 -0.07 0.18 1.00 1.20 1.30 1.47 1.56 2.04 2.35 2.40 2.80 3.04
0.9 of the way from A to E: -2.19 -2.07 -0.58 -0.34 0.22 0.47 1.28 1.31 1.44 1.54 1.71 2.08 2.21 2.26 2.59 2.72
0.1 of the way from E to Z: -2.07 -2.06 -0.64 -0.41 0.22 0.41 1.30 1.47 1.55 1.68 1.78 1.92 2.24 2.31 2.70 2.87
0.2 of the way from E to Z: -1.81 -1.80 -0.92 -0.70 -0.03 0.06 1.10 1.39 1.66 1.84 1.94 1.98 2.34 2.43 2.67 2.92
0.3 of the way from E to Z: -1.54 -1.46 -1.29 -0.99 -0.34 -0.29 0.84 1.14 1.69 1.81 2.10 2.17 2.38 2.68 2.68 2.69
0.4 of the way from E to Z: -1.67 -1.63 -1.11 -0.88 -0.64 -0.61 0.58 0.89 1.50 1.66 1.92 2.21 2.48 2.55 2.76 2.80
0.5 of the way from E to Z: -1.98 -1.83 -1.00 -0.94 -0.75 -0.53 0.31 0.63 1.17 1.48 1.70 1.84 2.47 2.54 2.78 2.90
0.6 of the way from E to Z: -1.89 -1.80 -1.26 -1.20 -0.65 -0.41 0.04 0.36 0.97 1.43 1.44 1.51 2.43 2.43 2.99 3.16
0.7 of the way from E to Z: -1.74 -1.70 -1.50 -1.42 -0.82 -0.63 -0.18 0.09 0.89 1.08 1.56 1.62 2.44 2.48 3.12 3.31
0.8 of the way from E to Z: -1.76 -1.75 -1.54 -1.45 -1.15 -1.01 -0.38 -0.19 0.78 0.82 1.82 1.90 2.58 2.63 3.13 3.28
0.9 of the way from E to Z: -1.94 -1.93 -1.59 -1.47 -1.30 -1.22 -0.58 -0.45 0.67 0.70 2.00 2.10 2.77 2.88 3.25 3.25
0.1 of the way from Z to C_2: -1.93 -1.89 -1.62 -1.49 -1.22 -1.14 -0.65 -0.56 0.64 0.69 2.04 2.17 2.73 2.98 3.22 3.27
0.2 of the way from Z to C_2: -1.69 -1.61 -1.38 -1.23 -1.18 -1.10 -0.56 -0.48 0.69 0.73 2.01 2.14 2.58 2.78 3.05 3.10
0.3 of the way from Z to C_2: -1.42 -1.31 -1.19 -1.08 -1.07 -0.94 -0.39 -0.35 0.79 0.81 1.95 2.08 2.36 2.53 2.87 2.97
0.4 of the way from Z to C_2: -1.19 -1.04 -1.02 -0.95 -0.91 -0.73 -0.14 -0.13 0.91 0.92 1.86 1.98 2.14 2.26 2.76 2.90
0.5 of the way from Z to C_2: -1.07 -0.91 -0.81 -0.73 -0.63 -0.56 0.12 0.14 1.03 1.09 1.80 1.85 1.94 2.00 2.71 2.85
0.6 of the way from Z to C_2: -0.97 -0.81 -0.63 -0.47 -0.43 -0.28 0.32 0.35 1.13 1.28 1.78 1.79 1.85 1.85 2.51 2.65
0.7 of the way from Z to C_2: -0.89 -0.69 -0.49 -0.29 -0.22 0.02 0.40 0.42 1.14 1.31 1.67 1.88 1.96 2.07 2.26 2.42
0.8 of the way from Z to C_2: -0.79 -0.56 -0.34 -0.15 -0.03 0.24 0.37 0.37 1.06 1.23 1.60 2.02 2.10 2.13 2.23 2.35
0.9 of the way from Z to C_2: -0.68 -0.41 -0.21 -0.01 0.08 0.26 0.28 0.34 1.00 1.15 1.51 1.85 1.99 2.01 2.41 2.48
0.1 of the way from C_2 to Y_2: -0.60 -0.36 -0.16 -0.02 0.03 0.09 0.28 0.35 0.97 1.18 1.49 1.75 1.89 2.21 2.41 2.55
0.2 of the way from C_2 to Y_2: -0.60 -0.43 -0.36 -0.23 0.03 0.05 0.16 0.51 0.98 1.25 1.54 1.73 1.94 2.27 2.44 2.48
0.3 of the way from C_2 to Y_2: -0.76 -0.75 -0.56 -0.33 -0.10 0.03 0.22 0.60 0.98 1.22 1.49 1.79 1.87 2.19 2.30 2.35
0.4 of the way from C_2 to Y_2: -1.17 -0.93 -0.71 -0.45 -0.31 -0.07 0.36 0.56 0.86 0.94 1.54 1.79 1.79 2.16 2.26 2.28
0.5 of the way from C_2 to Y_2: -1.54 -1.09 -0.88 -0.60 -0.54 -0.17 0.32 0.40 0.63 0.65 1.57 1.72 1.80 2.16 2.36 2.49
0.6 of the way from C_2 to Y_2: -1.85 -1.24 -1.06 -0.87 -0.73 -0.27 0.08 0.15 0.32 0.44 1.54 1.72 1.91 2.26 2.60 2.71
0.7 of the way from C_2 to Y_2: -2.10 -1.38 -1.24 -1.18 -0.94 -0.36 -0.23 -0.12 0.04 0.30 1.51 1.74 2.02 2.48 2.87 2.92
0.8 of the way from C_2 to Y_2: -2.26 -1.56 -1.48 -1.35 -1.20 -0.59 -0.43 -0.29 -0.14 0.22 1.49 1.74 2.09 2.76 3.04 3.09
0.9 of the way from C_2 to Y_2: -2.19 -1.78 -1.74 -1.45 -1.34 -0.93 -0.47 -0.39 -0.24 0.17 1.48 1.73 2.13 2.92 3.23 3.27
0.1 of the way from Y_2 to Γ: -2.03 -1.97 -1.82 -1.62 -1.18 -1.12 -0.71 -0.46 -0.29 0.38 1.30 1.83 2.19 2.96 3.23 3.32
0.2 of the way from Y_2 to Γ: -1.92 -1.83 -1.83 -1.59 -1.20 -1.03 -0.93 -0.55 -0.40 0.73 1.19 1.79 2.36 2.77 3.15 3.28
0.3 of the way from Y_2 to Γ: -1.93 -1.82 -1.71 -1.44 -1.35 -1.20 -0.72 -0.69 -0.53 0.92 1.24 1.91 2.09 2.84 3.11 3.12
0.4 of the way from Y_2 to Γ: -2.02 -1.82 -1.69 -1.45 -1.31 -1.26 -0.95 -0.55 -0.44 1.02 1.31 1.71 2.23 2.70 2.87 3.07
0.5 of the way from Y_2 to Γ: -2.10 -1.95 -1.82 -1.59 -1.21 -1.20 -1.07 -0.45 -0.17 1.07 1.41 1.46 2.31 2.35 2.86 2.99
0.6 of the way from Y_2 to Γ: -2.15 -2.14 -2.03 -1.68 -1.43 -1.02 -0.86 -0.29 0.12 0.91 1.51 1.56 1.95 2.19 2.78 2.90
0.7 of the way from Y_2 to Γ: -2.36 -2.28 -2.20 -1.73 -1.59 -0.82 -0.65 -0.17 0.39 0.75 1.57 1.65 1.76 2.05 2.64 2.65
0.8 of the way from Y_2 to Γ: -2.49 -2.40 -2.23 -1.76 -1.69 -0.63 -0.47 -0.12 0.64 0.73 1.41 1.43 2.00 2.14 2.33 2.45
0.9 of the way from Y_2 to Γ: -2.63 -2.41 -2.24 -1.79 -1.74 -0.49 -0.33 -0.15 0.82 0.84 1.26 1.27 2.09 2.13 2.30 2.38
The density of states per eV and atom, smeared by 0.1 eV, against the energy in eV from the Fermi level. An orbital's share counts only what lies in the atoms' spheres. Energies with no states are left out. Columns: total, Cu p, Cu d, Zn s, Zn p, Zn d.
-8.0: 4.24 0.02 0.07 0.02 0.01 3.90
-7.8: 2.80 0.02 0.05 0.02 0.01 2.56
-7.6: 1.11 0.01 0.02 0.02 0.01 0.94
-7.4: 0.53 0.01 0.02 0.02 0.01 0.36
-7.2: 0.33 0.01 0.02 0.02 0.01 0.15
-7.0: 0.35 0.01 0.04 0.03 0.01 0.12
-6.8: 0.35 0.02 0.05 0.03 0.01 0.10
-6.6: 0.30 0.01 0.05 0.03 0.01 0.06
-6.4: 0.39 0.02 0.09 0.04 0.01 0.07
-6.2: 0.43 0.02 0.12 0.05 0.02 0.06
-6.0: 0.37 0.01 0.12 0.04 0.01 0.04
-5.8: 0.34 0.01 0.12 0.03 0.01 0.04
-5.6: 0.44 0.02 0.18 0.03 0.02 0.04
-5.4: 0.59 0.02 0.27 0.03 0.02 0.05
-5.2: 0.93 0.03 0.52 0.03 0.04 0.06
-5.0: 0.96 0.02 0.59 0.02 0.03 0.05
-4.8: 1.16 0.02 0.80 0.01 0.04 0.05
-4.6: 1.66 0.03 1.26 0.01 0.04 0.06
-4.4: 2.07 0.03 1.65 0.01 0.04 0.06
-4.2: 2.17 0.03 1.80 0.00 0.04 0.06
-4.0: 2.27 0.03 1.94 0.00 0.04 0.05
-3.8: 2.57 0.03 2.25 0.00 0.03 0.05
-3.6: 2.90 0.02 2.59 0.00 0.02 0.05
-3.4: 2.50 0.02 2.25 0.00 0.02 0.05
-3.2: 1.07 0.02 0.90 0.01 0.02 0.02
-3.0: 0.56 0.02 0.42 0.01 0.01 0.01
-2.8: 0.52 0.02 0.34 0.01 0.02 0.01
-2.6: 0.48 0.02 0.30 0.01 0.02 0.01
-2.4: 0.50 0.02 0.30 0.01 0.02 0.01
-2.2: 0.50 0.03 0.26 0.01 0.03 0.01
-2.0: 0.41 0.03 0.19 0.01 0.03 0.01
-1.8: 0.32 0.02 0.14 0.01 0.02 0.01
-1.6: 0.35 0.03 0.13 0.01 0.03 0.01
-1.4: 0.37 0.03 0.13 0.01 0.03 0.01
-1.2: 0.29 0.03 0.10 0.01 0.02 0.01
-1.0: 0.22 0.02 0.07 0.01 0.02 0.01
-0.8: 0.26 0.03 0.08 0.01 0.02 0.01
-0.6: 0.26 0.03 0.07 0.01 0.02 0.01
-0.4: 0.23 0.02 0.06 0.01 0.02 0.01
-0.2: 0.19 0.02 0.05 0.01 0.02 0.01
0.0: 0.15 0.02 0.04 0.01 0.01 0.01
0.2: 0.18 0.02 0.04 0.01 0.02 0.01
0.4: 0.18 0.02 0.04 0.01 0.02 0.01
0.6: 0.13 0.01 0.03 0.01 0.01 0.01
0.8: 0.16 0.02 0.04 0.01 0.02 0.01
1.0: 0.27 0.02 0.06 0.02 0.03 0.01
1.2: 0.28 0.02 0.06 0.03 0.02 0.01
1.4: 0.30 0.02 0.06 0.03 0.03 0.01
1.6: 0.32 0.02 0.06 0.03 0.03 0.01
1.8: 0.33 0.02 0.06 0.03 0.03 0.01
2.0: 0.37 0.03 0.07 0.03 0.03 0.02
2.2: 0.31 0.02 0.05 0.03 0.03 0.01
2.4: 0.32 0.02 0.05 0.03 0.03 0.01
2.6: 0.35 0.03 0.05 0.02 0.03 0.02
2.8: 0.37 0.03 0.06 0.03 0.03 0.02
3.0: 0.30 0.03 0.04 0.02 0.03 0.01
3.2: 0.31 0.03 0.04 0.03 0.03 0.02
3.4: 0.36 0.03 0.05 0.03 0.03 0.02
3.6: 0.33 0.03 0.04 0.03 0.03 0.02
3.8: 0.43 0.05 0.05 0.04 0.04 0.02
4.0: 0.35 0.04 0.04 0.03 0.03 0.02
4.2: 0.32 0.03 0.04 0.03 0.03 0.01
4.4: 0.38 0.04 0.04 0.03 0.04 0.02
4.6: 0.34 0.03 0.04 0.03 0.04 0.01
4.8: 0.33 0.04 0.03 0.03 0.03 0.02
5.0: 0.36 0.04 0.04 0.03 0.04 0.02
5.2: 0.32 0.03 0.04 0.03 0.03 0.01
5.4: 0.33 0.04 0.04 0.02 0.04 0.01
5.6: 0.34 0.04 0.04 0.03 0.04 0.01
5.8: 0.37 0.04 0.04 0.02 0.04 0.02
6.0: 0.40 0.05 0.04 0.02 0.05 0.02
6.2: 0.36 0.04 0.04 0.02 0.05 0.02
6.4: 0.42 0.05 0.04 0.03 0.06 0.02
6.6: 0.31 0.04 0.03 0.02 0.04 0.02
6.8: 0.37 0.04 0.04 0.02 0.05 0.02
7.0: 0.37 0.04 0.03 0.02 0.05 0.02
7.2: 0.28 0.03 0.03 0.01 0.04 0.01
7.4: 0.39 0.05 0.04 0.02 0.05 0.02
7.6: 0.37 0.05 0.03 0.02 0.06 0.02
7.8: 0.40 0.05 0.04 0.02 0.06 0.02
8.0: 0.38 0.05 0.03 0.02 0.06 0.02
8.2: 0.39 0.05 0.04 0.02 0.06 0.02
8.4: 0.33 0.04 0.03 0.02 0.05 0.02
8.6: 0.39 0.05 0.04 0.02 0.06 0.02
8.8: 0.34 0.04 0.03 0.01 0.05 0.02
9.0: 0.31 0.04 0.03 0.01 0.05 0.01
9.2: 0.37 0.05 0.04 0.01 0.06 0.02
9.4: 0.42 0.05 0.04 0.01 0.06 0.02
9.6: 0.36 0.04 0.03 0.01 0.05 0.02
9.8: 0.36 0.05 0.03 0.01 0.05 0.02
10.0: 0.39 0.05 0.04 0.01 0.05 0.02
10.2: 0.35 0.04 0.03 0.01 0.05 0.02
10.4: 0.39 0.05 0.04 0.01 0.06 0.02
10.6: 0.41 0.05 0.04 0.01 0.06 0.02
10.8: 0.34 0.04 0.03 0.01 0.05 0.02
11.0: 0.34 0.04 0.03 0.01 0.04 0.02
11.2: 0.31 0.04 0.03 0.01 0.04 0.02
11.4: 0.34 0.05 0.03 0.01 0.04 0.02

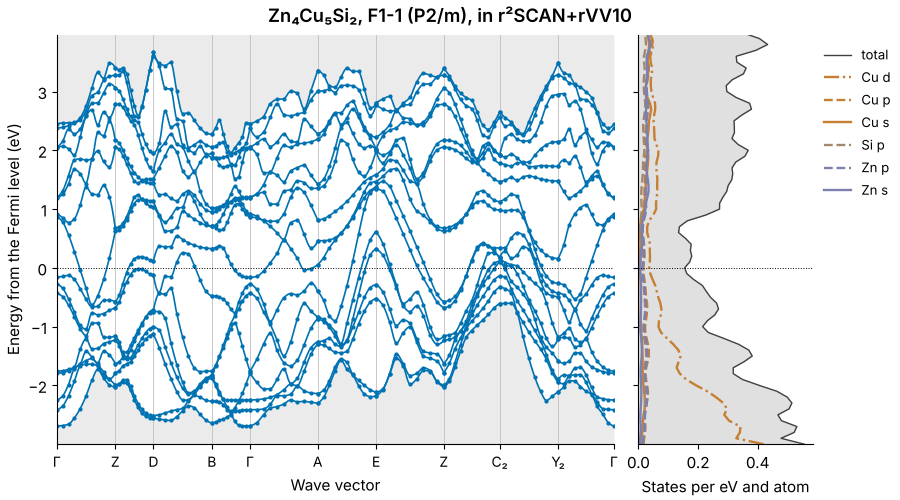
Bands and density of states of F1-1, in its cell of 22 atoms. It is a metal. Dots are calculated levels and lines join them in order of energy; only 16 bands round the Fermi level were kept, and any others lie in the grey areas.

F1-1130, an ordering of polymorph F1, has 44 atoms in the cell that was calculated.
Relaxed:
P1; a 8.040, b 8.077, c 10.057, α 109.5, β 110.6, γ 97.4
Zn 0.147 0.979 0.613
Zn 0.906 0.626 0.027
Zn 0.341 0.625 0.976
Zn 0.061 0.033 0.843
Zn 0.497 0.058 0.788
Zn 0.038 0.797 0.329
Zn 0.127 0.281 0.396
Zn 0.457 0.706 0.675
Zn 0.858 0.028 0.403
Zn 0.283 0.039 0.331
Zn 0.153 0.861 0.023
Zn 0.844 0.134 0.973
Zn 0.755 0.195 0.208
Zn 0.927 0.961 0.148
Zn 0.507 0.940 0.214
Zn 0.525 0.293 0.332
Si 0.202 0.445 0.678
Cu 0.362 0.527 0.386
Si 0.794 0.536 0.319
Cu 0.583 0.893 0.977
Cu 0.670 0.373 0.026
Cu 0.259 0.692 0.206
Cu 0.122 0.619 0.495
Cu 0.237 0.791 0.791
Cu 0.442 0.446 0.146
Cu 0.192 0.208 0.146
Si 0.039 0.451 0.209
Cu 0.310 0.286 0.850
Cu 0.886 0.715 0.602
Cu 0.386 0.875 0.502
Si 0.645 0.490 0.617
Si 0.724 0.947 0.649
Cu 0.086 0.385 0.974
Si 0.402 0.114 0.014
Cu 0.627 0.147 0.517
Si 0.744 0.323 0.798
Cu 0.562 0.548 0.853
Cu 0.687 0.713 0.160
Cu 0.803 0.794 0.838
Cu 0.985 0.552 0.790
Si 0.593 0.741 0.376
Cu 0.395 0.242 0.621
Cu 0.963 0.213 0.684
Cu 0.874 0.375 0.498
Zn has 9 to 12 neighbours at 2.46–2.82 Å (uncounted ones from 2.76); Cu has 11 or 12 neighbours at 2.41–2.82 Å; Si has 8 to 12 neighbours at 2.41–2.80 Å (uncounted ones from 2.81).
Volume 12.58 Å³/atom. Energy +55.9 meV/atom above DFT's lowest, where the learned potential had +54.2 above its own lowest of these.
On the final k-mesh, 5×5×4, the largest force is 0.016 eV/Å.
It is a metal, with 0.216 states per eV and atom at the Fermi level, whose weight in the atoms' spheres is 35% Cu d, 16% Zn p, 15% Cu p, 10% Si p and 7% Zn s.
The relaxation and the bands in r²SCAN+rVV10 took 22769 s on 16 CPU cores (AMD EPYC).

F1-259, an ordering of polymorph F1, has 44 atoms in the cell that was calculated.
Its relaxation, from the learned potential's structure, with the volume in Å³/atom, the pressure in GPa, the largest force in eV/Å and the energy in meV/atom above the last step's:
13.040 -5.03 1.127 +41.88
12.899 -3.74 0.963 +23.15
12.799 -2.62 0.642 +12.11
12.648 -0.46 0.232 +3.55
12.578 +0.36 0.233 +2.85
12.606 +0.12 0.157 +2.04
12.634 -0.14 0.175 +2.26
12.617 -0.01 0.073 +1.81
12.621 -0.01 0.144 +1.85
12.616 +0.06 0.031 +1.78
12.616 +0.06 0.092 +0.22
12.630 -0.01 0.015 0.00
Relaxed:
P1; a 8.072, b 8.082, c 10.155, α 111.8, β 111.6, γ 93.9
Zn 0.108 0.397 0.015
Zn 0.641 0.351 0.984
Zn 0.376 0.090 0.972
Zn 0.364 0.650 0.012
Zn 0.725 0.892 0.618
Zn 0.279 0.107 0.385
Zn 0.299 0.528 0.339
Zn 0.040 0.288 0.324
Zn 0.619 0.896 0.011
Zn 0.133 0.852 0.986
Zn 0.881 0.604 0.984
Zn 0.872 0.150 0.020
Zn 0.458 0.437 0.148
Zn 0.691 0.468 0.661
Zn 0.224 0.394 0.616
Zn 0.782 0.603 0.384
Si 0.038 0.831 0.366
Si 0.539 0.788 0.327
Si 0.467 0.681 0.648
Si 0.459 0.209 0.676
Cu 0.290 0.753 0.796
Cu 0.379 0.873 0.502
Cu 0.210 0.749 0.206
Cu 0.967 0.944 0.162
Cu 0.533 0.551 0.842
Cu 0.791 0.807 0.841
Cu 0.546 0.007 0.797
Cu 0.714 0.703 0.163
Cu 0.953 0.505 0.206
Cu 0.184 0.972 0.654
Cu 0.126 0.628 0.505
Si 0.529 0.324 0.362
Si 0.971 0.171 0.640
Si 0.968 0.718 0.678
Cu 0.791 0.250 0.793
Cu 0.877 0.377 0.501
Cu 0.699 0.245 0.202
Cu 0.036 0.054 0.842
Cu 0.289 0.307 0.843
Cu 0.041 0.502 0.795
Cu 0.216 0.189 0.157
Cu 0.463 0.995 0.203
Si 0.807 0.042 0.334
Cu 0.628 0.121 0.501
Zn has 9 to 12 neighbours at 2.48–2.85 Å (uncounted ones from 2.77); Cu has 11 or 12 neighbours at 2.38–2.83 Å; Si has 8 to 10 neighbours at 2.38–2.78 Å (uncounted ones from 2.77).

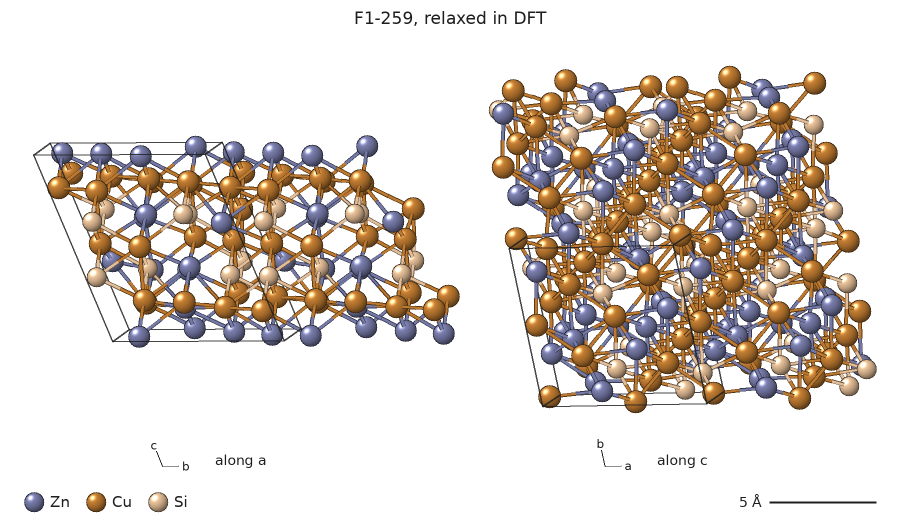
F1-259, relaxed in DFT, seen along a (left) and along c (right), with its conventional cell outlined.

Volume 12.63 Å³/atom. Energy +20.0 meV/atom above DFT's lowest, where the learned potential had +21.4 above its own lowest of these.
On the final k-mesh, 5×5×4, the largest force is 0.014 eV/Å.
It is a metal, with 0.184 states per eV and atom at the Fermi level, whose weight in the atoms' spheres is 35% Cu d, 16% Zn p, 16% Cu p, 11% Si p and 6% Zn s.
The relaxation and the bands in r²SCAN+rVV10 took 4064 s on 16 CPU cores (AMD EPYC), not counting earlier runs of it.
The density of states per eV and atom, smeared by 0.1 eV, against the energy in eV from the Fermi level. An orbital's share counts only what lies in the atoms' spheres. Energies with no states are left out. Columns: total, Zn d, Cu d.
-8.0: 3.67 3.34 0.06
-7.8: 3.07 2.81 0.05
-7.6: 1.76 1.57 0.03
-7.4: 0.68 0.51 0.02
-7.2: 0.35 0.16 0.02
-7.0: 0.30 0.10 0.03
-6.8: 0.30 0.08 0.04
-6.6: 0.32 0.07 0.05
-6.4: 0.34 0.06 0.07
-6.2: 0.37 0.05 0.09
-6.0: 0.38 0.04 0.12
-5.8: 0.42 0.04 0.15
-5.6: 0.49 0.04 0.20
-5.4: 0.57 0.04 0.27
-5.2: 0.80 0.05 0.44
-5.0: 0.92 0.05 0.56
-4.8: 1.12 0.04 0.77
-4.6: 1.56 0.05 1.17
-4.4: 2.00 0.06 1.60
-4.2: 2.11 0.05 1.74
-4.0: 2.18 0.05 1.83
-3.8: 2.25 0.04 1.94
-3.6: 2.56 0.05 2.26
-3.4: 2.51 0.04 2.24
-3.2: 1.64 0.03 1.44
-3.0: 0.96 0.02 0.79
-2.8: 0.61 0.01 0.45
-2.6: 0.55 0.01 0.36
-2.4: 0.50 0.01 0.30
-2.2: 0.46 0.01 0.25
-2.0: 0.43 0.01 0.21
-1.8: 0.38 0.01 0.16
-1.6: 0.34 0.01 0.13
-1.4: 0.33 0.01 0.12
-1.2: 0.28 0.01 0.09
-1.0: 0.26 0.01 0.08
-0.8: 0.25 0.01 0.07
-0.6: 0.27 0.01 0.07
-0.4: 0.23 0.01 0.06
-0.2: 0.21 0.01 0.05
0.0: 0.17 0.01 0.04
0.2: 0.19 0.01 0.04
0.4: 0.22 0.01 0.05
0.6: 0.19 0.01 0.04
0.8: 0.22 0.01 0.05
1.0: 0.24 0.01 0.05
1.2: 0.25 0.01 0.05
1.4: 0.27 0.01 0.05
1.6: 0.32 0.01 0.06
1.8: 0.31 0.01 0.06
2.0: 0.31 0.01 0.06
2.2: 0.30 0.01 0.05
2.4: 0.33 0.02 0.05
2.6: 0.35 0.02 0.05
2.8: 0.32 0.02 0.05
3.0: 0.34 0.02 0.05
3.2: 0.33 0.02 0.04
3.4: 0.34 0.02 0.04
3.6: 0.34 0.02 0.04
3.8: 0.35 0.02 0.04
4.0: 0.34 0.02 0.04
4.2: 0.34 0.02 0.04
4.4: 0.36 0.02 0.04
4.6: 0.33 0.02 0.04
4.8: 0.35 0.02 0.04
5.0: 0.35 0.02 0.04
5.2: 0.35 0.02 0.04
5.4: 0.38 0.02 0.04
5.6: 0.36 0.02 0.04
5.8: 0.34 0.02 0.03
6.0: 0.34 0.02 0.03
6.2: 0.35 0.02 0.03

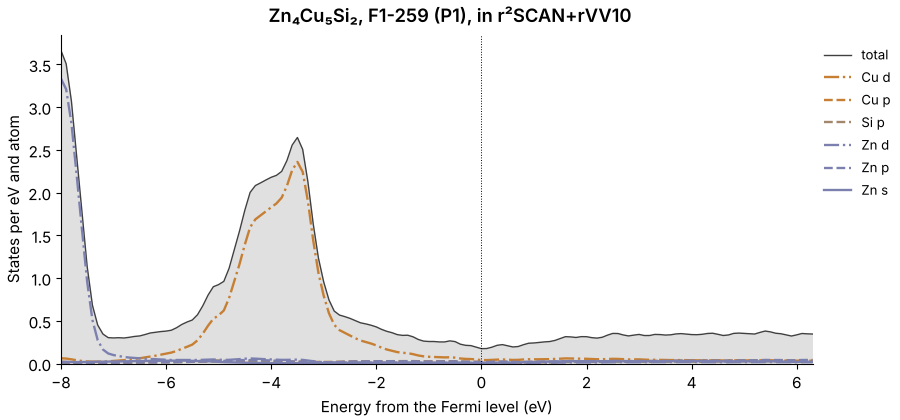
Density of states of F1-259, smeared by 0.1 eV. It is a metal. No bands along a path were calculated for this cell of 44 atoms.

F1-433, an ordering of polymorph F1, has 44 atoms in the cell that was calculated.
Its relaxation, from the learned potential's structure, with the volume in Å³/atom, the pressure in GPa, the largest force in eV/Å and the energy in meV/atom above the last step's:
13.040 -4.80 1.119 +36.69
12.819 -2.81 0.716 +14.02
12.612 -0.40 0.216 +3.35
12.570 +0.27 0.240 +2.51
12.579 +0.20 0.120 +2.17
12.598 +0.30 0.057 +2.06
12.629 -0.35 0.059 +2.10
12.612 -0.01 0.027 +2.04
12.612 -0.34 0.083 +0.12
12.583 +0.13 0.007 0.00
Relaxed:
P1; a 8.065, b 8.077, c 10.119, α 111.9, β 110.7, γ 94.9
Zn 0.474 0.633 0.609
Zn 0.024 0.861 0.386
Zn 0.555 0.782 0.336
Zn 0.382 0.101 0.984
Zn 0.364 0.649 0.020
Zn 0.110 0.395 0.012
Zn 0.643 0.346 0.990
Zn 0.717 0.689 0.146
Zn 0.301 0.741 0.793
Zn 0.974 0.151 0.621
Zn 0.948 0.713 0.661
Zn 0.528 0.361 0.385
Zn 0.035 0.288 0.321
Zn 0.621 0.907 0.017
Zn 0.783 0.579 0.363
Zn 0.218 0.393 0.615
Si 0.461 0.221 0.681
Cu 0.965 0.511 0.200
Cu 0.376 0.880 0.503
Cu 0.547 0.000 0.794
Cu 0.790 0.809 0.844
Cu 0.961 0.943 0.156
Cu 0.205 0.761 0.209
Cu 0.541 0.557 0.845
Si 0.287 0.540 0.320
Si 0.278 0.104 0.382
Si 0.723 0.912 0.636
Si 0.210 0.967 0.676
Cu 0.130 0.630 0.499
Cu 0.888 0.598 0.974
Cu 0.867 0.155 0.022
Si 0.126 0.845 0.988
Cu 0.445 0.000 0.208
Cu 0.871 0.372 0.501
Cu 0.049 0.501 0.795
Cu 0.290 0.307 0.846
Cu 0.209 0.188 0.153
Cu 0.457 0.440 0.154
Cu 0.693 0.240 0.203
Cu 0.037 0.050 0.846
Cu 0.794 0.245 0.796
Si 0.781 0.041 0.325
Si 0.720 0.465 0.683
Cu 0.621 0.128 0.504
Zn has 10 to 12 neighbours at 2.48–2.83 Å (uncounted ones from 2.81); Cu has 12 neighbours at 2.38–2.98 Å; Si has 9 to 12 neighbours at 2.38–2.85 Å (uncounted ones from 2.73).

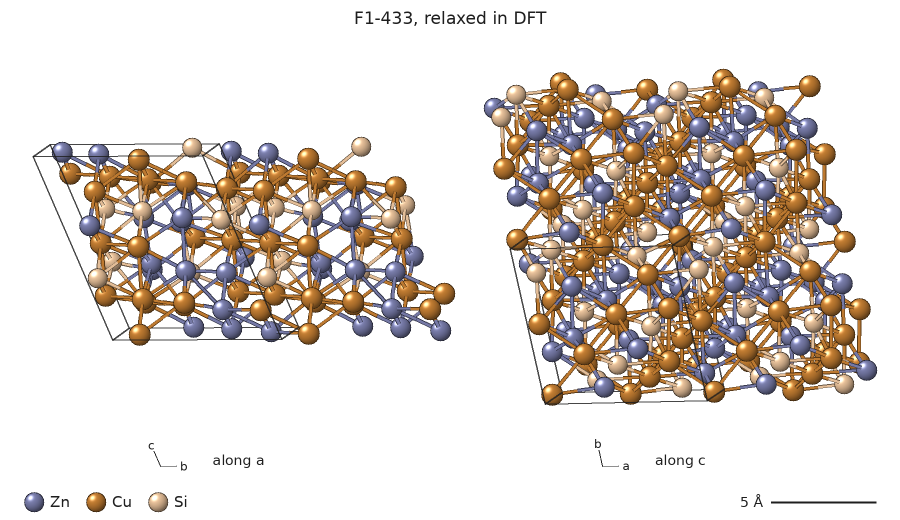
F1-433, relaxed in DFT, seen along a (left) and along c (right), with its conventional cell outlined.

Volume 12.58 Å³/atom. Energy +28.9 meV/atom above DFT's lowest, where the learned potential had +29.9 above its own lowest of these.
On the final k-mesh, 5×5×4, the largest force is 0.006 eV/Å.
It is a metal, with 0.193 states per eV and atom at the Fermi level, whose weight in the atoms' spheres is 35% Cu d, 16% Zn p, 16% Cu p, 10% Si p and 7% Zn s.
The relaxation and the bands in r²SCAN+rVV10 took 35311 s on 16 CPU cores (Intel(R) Xeon(R) Processor).
The density of states per eV and atom, smeared by 0.1 eV, against the energy in eV from the Fermi level. An orbital's share counts only what lies in the atoms' spheres. Energies with no states are left out. Columns: total, Zn d, Cu d.
-8.0: 3.84 3.50 0.06
-7.8: 3.17 2.92 0.05
-7.6: 1.78 1.60 0.03
-7.4: 0.55 0.39 0.02
-7.2: 0.35 0.17 0.02
-7.0: 0.31 0.11 0.03
-6.8: 0.30 0.08 0.04
-6.6: 0.32 0.07 0.05
-6.4: 0.34 0.06 0.07
-6.2: 0.34 0.05 0.08
-6.0: 0.38 0.05 0.11
-5.8: 0.43 0.04 0.15
-5.6: 0.48 0.04 0.20
-5.4: 0.57 0.04 0.27
-5.2: 0.70 0.04 0.38
-5.0: 0.84 0.04 0.51
-4.8: 1.19 0.05 0.81
-4.6: 1.51 0.05 1.12
-4.4: 1.93 0.06 1.52
-4.2: 2.13 0.06 1.74
-4.0: 2.07 0.05 1.73
-3.8: 2.05 0.04 1.76
-3.6: 2.24 0.04 1.96
-3.4: 2.30 0.04 2.04
-3.2: 1.71 0.03 1.50
-3.0: 1.26 0.02 1.07
-2.8: 1.05 0.02 0.86
-2.6: 0.72 0.01 0.53
-2.4: 0.56 0.01 0.36
-2.2: 0.46 0.01 0.26
-2.0: 0.43 0.01 0.22
-1.8: 0.39 0.01 0.18
-1.6: 0.35 0.01 0.15
-1.4: 0.33 0.01 0.13
-1.2: 0.30 0.01 0.10
-1.0: 0.27 0.01 0.08
-0.8: 0.25 0.01 0.07
-0.6: 0.27 0.01 0.07
-0.4: 0.23 0.01 0.06
-0.2: 0.21 0.01 0.05
0.0: 0.19 0.01 0.04
0.2: 0.20 0.01 0.04
0.4: 0.20 0.01 0.05
0.6: 0.22 0.01 0.05
0.8: 0.23 0.01 0.05
1.0: 0.24 0.01 0.05
1.2: 0.23 0.01 0.05
1.4: 0.26 0.01 0.05
1.6: 0.31 0.01 0.06
1.8: 0.32 0.01 0.06
2.0: 0.31 0.01 0.05
2.2: 0.29 0.01 0.05
2.4: 0.34 0.02 0.05
2.6: 0.33 0.02 0.05
2.8: 0.32 0.02 0.05
3.0: 0.32 0.02 0.05
3.2: 0.33 0.02 0.04
3.4: 0.34 0.02 0.04
3.6: 0.36 0.02 0.04
3.8: 0.35 0.02 0.04
4.0: 0.34 0.02 0.04
4.2: 0.36 0.02 0.04
4.4: 0.34 0.02 0.04
4.6: 0.31 0.02 0.03
4.8: 0.32 0.02 0.03
5.0: 0.36 0.02 0.04
5.2: 0.37 0.02 0.04
5.4: 0.37 0.02 0.04
5.6: 0.35 0.02 0.04
5.8: 0.36 0.02 0.04
6.0: 0.35 0.02 0.04
6.2: 0.35 0.02 0.03
6.4: 0.35 0.02 0.03

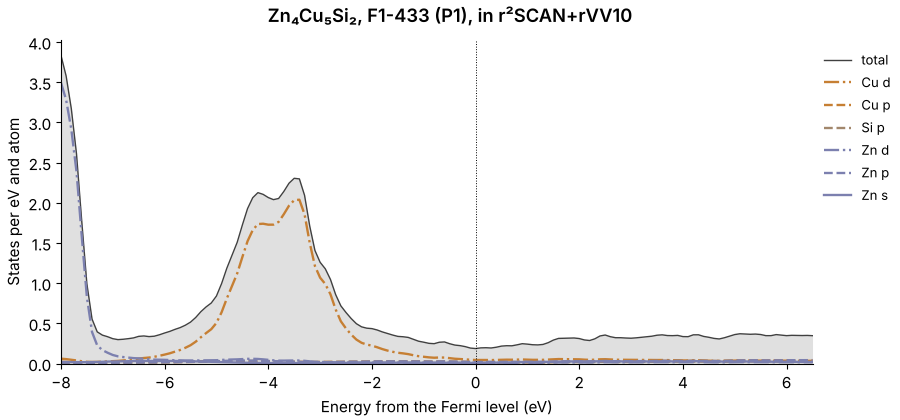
Density of states of F1-433, smeared by 0.1 eV. It is a metal. No bands along a path were calculated for this cell of 44 atoms.

F1-626, an ordering of polymorph F1, has 44 atoms in the cell that was calculated.
Its relaxation, from the learned potential's structure, with the volume in Å³/atom, the pressure in GPa, the largest force in eV/Å and the energy in meV/atom above the last step's:
13.040 -4.58 1.514 +44.73
12.923 -3.80 1.202 +27.35
12.753 -2.01 0.733 +12.71
12.668 -0.84 0.434 +6.86
12.581 +0.54 0.478 +5.41
12.610 +0.35 0.234 +4.23
12.643 -0.18 0.191 +3.97
12.637 +0.05 0.137 +3.85
12.631 +0.10 0.097 +3.85
12.639 +0.01 0.043 +3.78
12.642 -0.01 0.046 +3.77
12.641 -0.01 0.020 +3.76
12.641 +0.13 0.087 +0.17
12.648 -0.07 0.013 0.00
Relaxed:
P1; a 8.053, b 8.074, c 10.164, α 111.0, β 111.2, γ 95.2
Zn 0.366 0.530 0.395
Zn 0.223 0.465 0.677
Zn 0.350 0.645 0.979
Zn 0.177 0.211 0.152
Zn 0.066 0.043 0.847
Zn 0.446 0.463 0.145
Zn 0.103 0.268 0.393
Zn 0.284 0.040 0.326
Zn 0.635 0.471 0.616
Zn 0.716 0.941 0.659
Zn 0.414 0.114 0.017
Zn 0.827 0.117 0.966
Zn 0.093 0.392 0.974
Zn 0.144 0.853 0.017
Zn 0.579 0.539 0.865
Zn 0.759 0.192 0.208
Cu 0.774 0.555 0.340
Cu 0.133 0.977 0.609
Cu 0.913 0.618 0.032
Cu 0.593 0.880 0.972
Cu 0.667 0.364 0.028
Cu 0.492 0.052 0.788
Cu 0.122 0.626 0.494
Si 0.988 0.463 0.207
Cu 0.311 0.289 0.844
Cu 0.245 0.805 0.792
Cu 0.256 0.698 0.209
Si 0.464 0.726 0.684
Si 0.917 0.712 0.630
Si 0.035 0.803 0.329
Cu 0.371 0.872 0.499
Cu 0.862 0.024 0.392
Cu 0.988 0.541 0.791
Cu 0.625 0.125 0.499
Cu 0.507 0.959 0.204
Cu 0.699 0.720 0.159
Cu 0.803 0.777 0.841
Cu 0.746 0.293 0.789
Cu 0.937 0.957 0.152
Si 0.964 0.212 0.666
Si 0.402 0.213 0.625
Si 0.591 0.789 0.363
Si 0.540 0.291 0.328
Cu 0.873 0.375 0.499
Zn has 9 to 12 neighbours at 2.46–2.89 Å (uncounted ones from 2.74); Cu has 10 to 12 neighbours at 2.41–2.85 Å (uncounted ones from 2.83); Si has 9 to 11 neighbours at 2.41–2.83 Å (uncounted ones from 2.80).

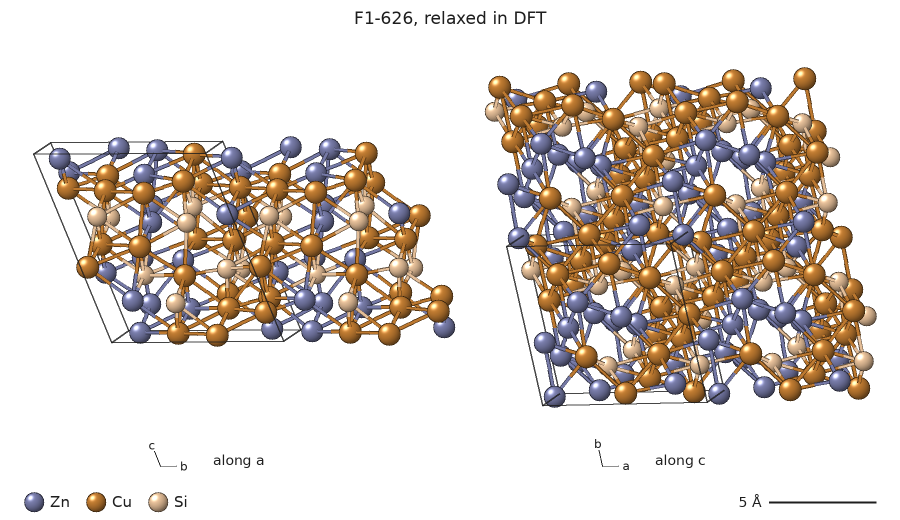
F1-626, relaxed in DFT, seen along a (left) and along c (right), with its conventional cell outlined.

Volume 12.65 Å³/atom. Energy +38.0 meV/atom above DFT's lowest, where the learned potential had +38.4 above its own lowest of these.
On the final k-mesh, 5×5×4, the largest force is 0.012 eV/Å.
It is a metal, with 0.184 states per eV and atom at the Fermi level, whose weight in the atoms' spheres is 36% Cu d, 16% Zn p, 15% Cu p, 10% Si p and 7% Zn s.
The relaxation and the bands in r²SCAN+rVV10 took 14156 s on 16 CPU cores (AMD EPYC).
The density of states per eV and atom, smeared by 0.1 eV, against the energy in eV from the Fermi level. An orbital's share counts only what lies in the atoms' spheres. Energies with no states are left out. Columns: total, Zn d, Cu d.
-8.0: 3.27 2.99 0.05
-7.8: 2.85 2.63 0.04
-7.6: 1.53 1.36 0.02
-7.4: 0.50 0.33 0.02
-7.2: 0.33 0.15 0.02
-7.0: 0.29 0.10 0.03
-6.8: 0.27 0.07 0.03
-6.6: 0.31 0.06 0.05
-6.4: 0.33 0.05 0.06
-6.2: 0.34 0.05 0.08
-6.0: 0.34 0.04 0.10
-5.8: 0.39 0.04 0.12
-5.6: 0.47 0.04 0.18
-5.4: 0.55 0.04 0.25
-5.2: 0.71 0.04 0.38
-5.0: 0.85 0.04 0.51
-4.8: 1.07 0.04 0.73
-4.6: 1.55 0.05 1.16
-4.4: 1.87 0.05 1.46
-4.2: 1.95 0.05 1.57
-4.0: 1.92 0.04 1.58
-3.8: 1.97 0.03 1.66
-3.6: 2.10 0.03 1.81
-3.4: 2.18 0.03 1.92
-3.2: 2.17 0.03 1.92
-3.0: 1.70 0.02 1.49
-2.8: 1.09 0.02 0.91
-2.6: 0.73 0.01 0.55
-2.4: 0.55 0.01 0.35
-2.2: 0.49 0.01 0.27
-2.0: 0.44 0.01 0.22
-1.8: 0.39 0.01 0.18
-1.6: 0.35 0.01 0.14
-1.4: 0.33 0.01 0.13
-1.2: 0.31 0.01 0.11
-1.0: 0.26 0.01 0.08
-0.8: 0.26 0.01 0.08
-0.6: 0.26 0.01 0.07
-0.4: 0.24 0.01 0.07
-0.2: 0.20 0.01 0.05
0.0: 0.18 0.01 0.04
0.2: 0.19 0.01 0.04
0.4: 0.21 0.01 0.05
0.6: 0.23 0.01 0.05
0.8: 0.23 0.01 0.05
1.0: 0.24 0.01 0.05
1.2: 0.28 0.01 0.05
1.4: 0.28 0.01 0.05
1.6: 0.31 0.01 0.05
1.8: 0.33 0.02 0.06
2.0: 0.30 0.01 0.05
2.2: 0.30 0.01 0.05
2.4: 0.33 0.02 0.05
2.6: 0.33 0.02 0.05
2.8: 0.34 0.02 0.05
3.0: 0.31 0.02 0.04
3.2: 0.33 0.02 0.05
3.4: 0.33 0.02 0.04
3.6: 0.32 0.02 0.04
3.8: 0.34 0.02 0.04
4.0: 0.33 0.02 0.04
4.2: 0.32 0.02 0.04
4.4: 0.36 0.02 0.04
4.6: 0.34 0.02 0.04
4.8: 0.35 0.02 0.04
5.0: 0.35 0.02 0.04
5.2: 0.34 0.02 0.04
5.4: 0.34 0.02 0.04
5.6: 0.34 0.02 0.03
5.8: 0.35 0.02 0.04
6.0: 0.37 0.02 0.04
6.2: 0.37 0.02 0.04
6.4: 0.35 0.02 0.03

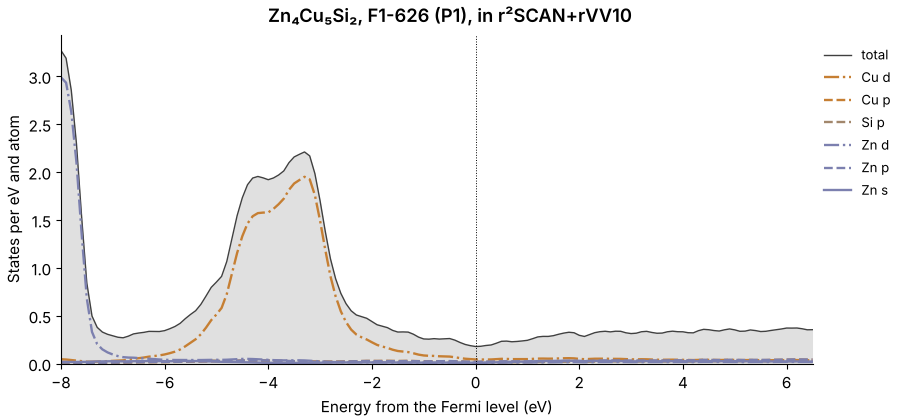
Density of states of F1-626, smeared by 0.1 eV. It is a metal. No bands along a path were calculated for this cell of 44 atoms.

F1-747, an ordering of polymorph F1, has 44 atoms in the cell that was calculated.
Relaxed:
P1; a 8.044, b 8.065, c 10.126, α 111.4, β 109.9, γ 96.5
Zn 0.540 0.786 0.328
Zn 0.465 0.640 0.611
Zn 0.784 0.807 0.854
Zn 0.701 0.674 0.141
Zn 0.217 0.960 0.681
Zn 0.513 0.368 0.390
Zn 0.050 0.287 0.325
Zn 0.606 0.907 0.019
Zn 0.133 0.853 0.982
Zn 0.882 0.581 0.974
Zn 0.875 0.166 0.021
Zn 0.695 0.269 0.201
Zn 0.283 0.299 0.855
Zn 0.441 0.019 0.213
Zn 0.713 0.465 0.673
Zn 0.779 0.616 0.393
Si 0.037 0.872 0.390
Si 0.482 0.212 0.681
Cu 0.118 0.413 0.026
Cu 0.633 0.332 0.965
Cu 0.386 0.093 0.979
Si 0.347 0.649 0.019
Cu 0.294 0.727 0.792
Cu 0.377 0.877 0.501
Cu 0.197 0.766 0.211
Cu 0.957 0.941 0.157
Cu 0.525 0.547 0.840
Cu 0.559 0.989 0.790
Cu 0.950 0.517 0.209
Si 0.740 0.909 0.624
Cu 0.280 0.116 0.402
Si 0.277 0.538 0.314
Cu 0.121 0.626 0.497
Cu 0.978 0.136 0.607
Si 0.968 0.710 0.678
Cu 0.813 0.240 0.789
Cu 0.873 0.374 0.495
Cu 0.459 0.446 0.153
Cu 0.041 0.055 0.845
Cu 0.056 0.485 0.788
Cu 0.213 0.197 0.151
Si 0.222 0.371 0.610
Si 0.794 0.039 0.328
Cu 0.630 0.127 0.498
Zn has 10 to 12 neighbours at 2.47–2.82 Å (uncounted ones from 2.77); Cu has 11 or 12 neighbours at 2.44–2.84 Å (uncounted ones from 2.77); Si has 10 to 12 neighbours at 2.44–2.79 Å (uncounted ones from 2.85).
Volume 12.59 Å³/atom. Energy +44.9 meV/atom above DFT's lowest, where the learned potential had +43.2 above its own lowest of these.
On the final k-mesh, 5×5×4, the largest force is 0.025 eV/Å.
It is a metal, with 0.228 states per eV and atom at the Fermi level, whose weight in the atoms' spheres is 35% Cu d, 16% Zn p, 15% Cu p, 11% Si p and 6% Zn s.
The relaxation and the bands in r²SCAN+rVV10 took 26808 s on 16 CPU cores (Intel(R) Xeon(R) Processor), not counting earlier runs of it.
